# Raman spectra of a single crystal: Cs5K5Rb6Tl5Au6Cl18F9, polymorph F1

The nominal charges in Cs5K5Rb6Tl5Au6Cl18F9 are Cs +1, K +1, Rb +1, Tl +1, Au +1, Cl -1 and F -1.

## Ordering F1-176 (P1)

It stands for 93% of the polymorph at 300 K. Its modes are its own, so what follows isn't averaged with other orderings.

The modes are from r²SCAN+rVV10, and the response to a field from r²SCAN, in our DFT code.

A single crystal shows a mode's Raman tensor entry by entry. With the laser polarised along i and the analyser along j, a line's area goes as the square of the entry ij, summed over a degenerate mode's partners, times (ν₀ − ν)⁴ (n + 1)/ν, as in a powder. The tensors are those calculated for the Raman spectrum, in the Cartesian axes of the relaxed cell, and are printed in its log.

The largest area is that of the mode at 26 cm⁻¹ (A) in the geometry xx, where the squared entry is 0.1293 Å⁴/amu. With that as 100, at 532 nm and 300 K, the areas are:

| cm⁻¹ | Symmetry | xx | yy | zz | yz | xz | xy |
| --- | --- | --- | --- | --- | --- | --- | --- |
| 15.2 | A | 20.2 | 0.2 | 0.4 | 0.2 | 0.2 | 18.7 |
| 16.2 | A | 37.4 | 4.7 | 47.5 | 59.2 | 12.7 | 3.8 |
| 19.0 | A | 55.7 | 3.9 | 3.0 | 0.1 | 2.8 | 4.1 |
| 20.3 | A | 0.2 | 0.7 | 18.1 | 1.9 | 21.8 | 42.8 |
| 20.4 | A | 11.9 | 0.1 | 23.6 | 0.1 | 0.7 | 4.4 |
| 23.1 | A | 19.7 | 11.1 | 17.0 | 20.4 | 24.7 | 0.0 |
| 25.1 | A | 6.1 | 3.8 | 2.1 | 15.1 | 23.8 | 0.1 |
| 25.5 | A | 100.0 | 2.6 | 0.3 | 1.3 | 0.6 | 7.1 |
| 27.4 | A | 0.4 | 19.6 | 0.4 | 0.2 | 11.0 | 0.6 |
| 27.6 | A | 2.6 | 0.0 | 18.2 | 2.1 | 5.0 | 0.0 |
| 29.1 | A | 17.1 | 5.4 | 12.6 | 8.8 | 10.0 | 0.1 |
| 29.4 | A | 0.2 | 15.2 | 2.0 | 0.4 | 2.4 | 0.0 |
| 30.0 | A | 21.6 | 4.5 | 2.8 | 0.0 | 0.1 | 2.5 |
| 30.2 | A | 3.8 | 0.3 | 1.5 | 3.8 | 0.6 | 10.6 |
| 31.8 | A | 14.6 | 0.1 | 0.1 | 0.0 | 0.0 | 1.7 |
| 32.4 | A | 0.6 | 0.4 | 0.1 | 2.7 | 6.8 | 1.5 |
| 32.7 | A | 32.4 | 0.1 | 25.8 | 7.7 | 0.0 | 13.5 |
| 33.6 | A | 22.6 | 0.4 | 3.0 | 3.9 | 1.4 | 3.2 |
| 34.9 | A | 6.0 | 0.4 | 2.5 | 0.7 | 0.1 | 9.2 |
| 35.1 | A | 71.4 | 0.6 | 3.7 | 3.9 | 2.8 | 3.1 |
| 35.9 | A | 24.1 | 21.5 | 19.2 | 0.7 | 0.5 | 0.8 |
| 37.2 | A | 4.4 | 4.8 | 0.2 | 0.1 | 3.7 | 25.1 |
| 37.9 | A | 0.2 | 9.2 | 0.0 | 1.7 | 0.4 | 1.7 |
| 39.1 | A | 1.0 | 12.6 | 5.0 | 9.2 | 1.2 | 0.3 |
| 39.8 | A | 8.2 | 0.6 | 0.1 | 4.7 | 5.1 | 4.9 |
| 40.8 | A | 5.2 | 0.2 | 5.8 | 1.3 | 0.7 | 0.3 |
| 41.6 | A | 6.2 | 1.7 | 5.6 | 1.6 | 8.3 | 1.5 |
| 41.8 | A | 0.0 | 1.6 | 0.4 | 6.2 | 1.1 | 3.0 |
| 43.3 | A | 20.3 | 3.1 | 0.4 | 0.0 | 15.6 | 0.4 |
| 43.6 | A | 0.4 | 0.0 | 0.1 | 1.9 | 5.0 | 0.6 |
| 45.0 | A | 4.1 | 0.3 | 0.0 | 1.6 | 2.9 | 0.6 |
| 45.7 | A | 19.8 | 9.6 | 0.3 | 8.4 | 1.5 | 0.0 |
| 46.4 | A | 19.1 | 3.4 | 1.0 | 0.2 | 0.1 | 0.0 |
| 47.6 | A | 5.9 | 2.8 | 0.1 | 1.6 | 1.0 | 0.0 |
| 48.8 | A | 2.9 | 5.8 | 0.6 | 8.5 | 0.3 | 1.3 |
| 49.2 | A | 0.3 | 0.0 | 0.3 | 0.4 | 1.0 | 2.6 |
| 50.5 | A | 14.1 | 15.9 | 1.7 | 0.7 | 0.0 | 0.5 |
| 51.0 | A | 9.9 | 9.6 | 0.1 | 3.5 | 0.8 | 0.1 |
| 51.8 | A | 6.3 | 6.2 | 1.1 | 0.1 | 4.1 | 7.4 |
| 53.0 | A | 5.1 | 0.9 | 1.2 | 5.6 | 0.1 | 5.0 |
| 53.1 | A | 26.2 | 4.1 | 0.1 | 3.6 | 2.1 | 0.9 |
| 55.0 | A | 0.0 | 0.0 | 15.5 | 1.6 | 0.3 | 1.7 |
| 55.8 | A | 1.8 | 0.9 | 0.0 | 0.9 | 0.7 | 1.0 |
| 57.0 | A | 0.0 | 21.6 | 2.6 | 7.9 | 2.9 | 0.1 |
| 57.6 | A | 0.3 | 1.4 | 8.7 | 0.5 | 0.6 | 0.0 |
| 58.3 | A | 10.8 | 1.2 | 5.7 | 0.4 | 9.4 | 1.0 |
| 59.1 | A | 12.1 | 3.0 | 0.2 | 2.4 | 1.8 | 1.6 |
| 60.1 | A | 4.5 | 0.8 | 0.0 | 0.6 | 0.1 | 0.5 |
| 60.4 | A | 0.6 | 5.7 | 0.5 | 4.0 | 2.4 | 3.1 |
| 63.6 | A | 11.1 | 1.1 | 0.4 | 3.5 | 2.5 | 6.8 |
| 64.9 | A | 1.8 | 0.1 | 1.1 | 0.6 | 0.7 | 1.0 |
| 65.3 | A | 0.9 | 3.4 | 0.7 | 1.4 | 0.2 | 2.7 |
| 66.3 | A | 5.2 | 3.7 | 1.0 | 0.0 | 4.2 | 0.1 |
| 67.8 | A | 0.6 | 1.8 | 0.0 | 0.0 | 4.1 | 0.8 |
| 68.4 | A | 3.4 | 0.8 | 3.9 | 1.4 | 6.7 | 0.7 |
| 70.2 | A | 6.1 | 0.4 | 0.1 | 4.0 | 0.0 | 0.2 |
| 71.1 | A | 3.3 | 7.3 | 5.2 | 0.0 | 0.0 | 7.4 |
| 72.6 | A | 2.8 | 0.8 | 1.4 | 0.0 | 1.7 | 3.0 |
| 73.5 | A | 1.0 | 1.2 | 0.0 | 0.8 | 3.1 | 0.6 |
| 74.5 | A | 3.8 | 0.8 | 1.7 | 13.2 | 0.5 | 0.1 |
| 75.5 | A | 0.5 | 9.8 | 11.0 | 0.8 | 3.9 | 0.1 |
| 77.2 | A | 6.8 | 4.0 | 2.3 | 0.0 | 3.5 | 0.1 |
| 78.5 | A | 0.1 | 0.0 | 0.3 | 0.1 | 4.3 | 0.0 |
| 80.1 | A | 1.3 | 4.8 | 3.9 | 3.8 | 0.1 | 1.2 |
| 80.9 | A | 9.4 | 0.4 | 0.3 | 6.7 | 0.8 | 6.1 |
| 82.7 | A | 4.0 | 4.3 | 3.8 | 0.5 | 0.0 | 0.0 |
| 83.7 | A | 3.0 | 2.9 | 0.1 | 0.0 | 1.1 | 0.0 |
| 85.2 | A | 0.1 | 10.6 | 0.2 | 2.7 | 0.1 | 0.6 |
| 85.4 | A | 0.0 | 6.1 | 0.4 | 0.3 | 5.5 | 0.2 |
| 87.3 | A | 0.1 | 0.0 | 0.0 | 0.3 | 1.7 | 0.1 |
| 89.3 | A | 10.9 | 13.2 | 0.3 | 0.0 | 0.3 | 0.2 |
| 90.3 | A | 1.2 | 3.4 | 8.6 | 0.0 | 0.0 | 0.1 |
| 91.4 | A | 0.8 | 1.3 | 1.1 | 0.0 | 7.0 | 1.0 |
| 93.1 | A | 1.5 | 0.0 | 0.5 | 0.6 | 0.8 | 0.0 |
| 94.1 | A | 2.0 | 0.5 | 0.0 | 0.4 | 1.7 | 0.3 |
| 94.5 | A | 0.2 | 1.8 | 1.8 | 1.1 | 0.0 | 6.3 |
| 97.5 | A | 7.3 | 0.1 | 8.3 | 0.3 | 0.7 | 0.1 |
| 98.6 | A | 0.8 | 0.0 | 1.8 | 0.0 | 0.0 | 8.5 |
| 99.5 | A | 1.2 | 0.6 | 8.7 | 12.2 | 0.0 | 0.6 |
| 101.6 | A | 7.0 | 0.1 | 0.2 | 5.1 | 0.3 | 0.6 |
| 103.3 | A | 1.1 | 0.9 | 1.0 | 8.3 | 1.0 | 0.1 |
| 104.5 | A | 0.2 | 1.1 | 2.8 | 0.3 | 0.9 | 0.8 |
| 106.5 | A | 0.4 | 1.2 | 1.5 | 0.1 | 3.8 | 0.2 |
| 108.8 | A | 0.7 | 0.1 | 0.3 | 0.0 | 0.4 | 0.2 |
| 109.5 | A | 0.8 | 0.3 | 0.1 | 0.0 | 1.9 | 0.1 |
| 110.5 | A | 0.0 | 1.4 | 4.9 | 0.3 | 0.9 | 4.7 |
| 112.7 | A | 0.7 | 6.7 | 0.0 | 0.7 | 0.0 | 4.7 |
| 113.7 | A | 0.6 | 0.0 | 0.3 | 0.1 | 0.2 | 0.5 |
| 116.0 | A | 0.4 | 1.8 | 0.2 | 1.6 | 1.6 | 1.0 |
| 116.9 | A | 1.5 | 0.7 | 2.7 | 0.1 | 0.7 | 0.0 |
| 117.3 | A | 3.2 | 1.7 | 9.8 | 1.7 | 0.3 | 0.3 |
| 118.9 | A | 0.1 | 0.2 | 0.3 | 1.3 | 0.0 | 1.1 |
| 121.1 | A | 2.2 | 0.0 | 0.8 | 1.4 | 0.0 | 1.3 |
| 121.7 | A | 0.1 | 1.1 | 0.1 | 0.7 | 0.0 | 0.6 |
| 123.0 | A | 1.3 | 0.3 | 2.0 | 0.7 | 0.5 | 0.5 |
| 123.7 | A | 0.6 | 2.1 | 3.2 | 2.1 | 0.5 | 0.2 |
| 126.5 | A | 1.0 | 1.1 | 0.3 | 1.5 | 0.5 | 0.2 |
| 126.8 | A | 0.6 | 0.7 | 0.2 | 0.0 | 1.5 | 0.6 |
| 127.6 | A | 0.1 | 0.3 | 0.3 | 3.0 | 0.0 | 1.7 |
| 129.7 | A | 0.2 | 0.6 | 0.6 | 0.0 | 0.1 | 1.1 |
| 131.7 | A | 16.6 | 0.0 | 0.0 | 0.0 | 0.1 | 0.7 |
| 132.8 | A | 0.3 | 0.0 | 0.0 | 0.1 | 1.3 | 0.1 |
| 135.3 | A | 3.1 | 0.3 | 1.6 | 0.0 | 0.1 | 0.5 |
| 136.5 | A | 5.2 | 1.3 | 0.2 | 0.8 | 0.2 | 0.1 |
| 138.3 | A | 1.0 | 0.1 | 0.0 | 1.9 | 0.4 | 0.2 |
| 140.0 | A | 1.6 | 2.0 | 0.4 | 0.1 | 0.9 | 0.6 |
| 140.7 | A | 0.2 | 0.1 | 1.3 | 0.5 | 0.1 | 0.4 |
| 141.6 | A | 0.4 | 2.9 | 3.2 | 2.2 | 0.2 | 0.2 |
| 142.9 | A | 0.5 | 0.0 | 0.0 | 0.4 | 0.7 | 0.6 |
| 143.5 | A | 0.2 | 0.2 | 0.3 | 0.2 | 0.2 | 0.2 |
| 144.3 | A | 0.0 | 1.3 | 2.2 | 0.0 | 0.0 | 0.6 |
| 146.4 | A | 0.0 | 0.1 | 1.7 | 0.1 | 0.0 | 0.5 |
| 148.4 | A | 7.8 | 0.5 | 1.3 | 0.0 | 0.6 | 0.4 |
| 149.8 | A | 1.2 | 0.0 | 0.3 | 0.0 | 0.4 | 0.3 |
| 151.2 | A | 1.4 | 1.0 | 0.6 | 0.6 | 0.1 | 0.0 |
| 151.3 | A | 1.1 | 0.3 | 0.1 | 1.4 | 0.6 | 0.3 |
| 153.7 | A | 0.2 | 0.1 | 0.1 | 0.1 | 0.0 | 1.0 |
| 154.9 | A | 3.4 | 0.4 | 0.0 | 0.4 | 3.1 | 0.0 |
| 156.9 | A | 0.5 | 1.4 | 0.0 | 1.4 | 0.0 | 0.4 |
| 157.6 | A | 0.2 | 0.3 | 0.3 | 0.5 | 0.1 | 0.1 |
| 159.3 | A | 1.3 | 0.3 | 0.2 | 0.7 | 0.2 | 0.1 |
| 161.4 | A | 1.8 | 1.5 | 0.0 | 1.1 | 0.2 | 0.3 |
| 163.4 | A | 2.7 | 0.9 | 0.1 | 1.0 | 2.7 | 0.8 |
| 165.3 | A | 1.1 | 0.0 | 0.0 | 0.3 | 0.1 | 0.1 |
| 168.9 | A | 0.3 | 0.0 | 0.2 | 0.1 | 0.1 | 0.1 |
| 172.3 | A | 3.5 | 0.1 | 1.5 | 0.0 | 0.3 | 0.0 |
| 175.3 | A | 0.0 | 0.0 | 0.0 | 0.1 | 0.4 | 0.0 |
| 176.6 | A | 0.1 | 0.0 | 0.1 | 0.0 | 0.5 | 0.3 |
| 186.1 | A | 0.6 | 1.0 | 0.4 | 0.0 | 0.6 | 0.1 |
| 189.2 | A | 0.2 | 1.4 | 0.0 | 0.1 | 0.1 | 0.0 |
| 189.5 | A | 0.0 | 0.1 | 0.5 | 0.0 | 0.1 | 0.0 |
| 193.7 | A | 0.6 | 0.4 | 0.5 | 0.3 | 0.2 | 0.0 |
| 202.7 | A | 0.8 | 0.1 | 0.1 | 0.0 | 0.1 | 0.2 |
| 205.8 | A | 0.0 | 0.3 | 0.3 | 0.4 | 0.2 | 0.3 |
| 208.3 | A | 0.8 | 0.1 | 0.8 | 0.3 | 0.1 | 0.1 |
| 221.8 | A | 0.4 | 0.7 | 0.1 | 0.0 | 0.0 | 0.0 |
| 223.0 | A | 0.2 | 0.1 | 0.2 | 0.2 | 0.3 | 0.2 |
| 228.8 | A | 2.9 | 0.0 | 0.1 | 0.0 | 0.3 | 0.1 |
| 234.0 | A | 0.8 | 1.4 | 0.2 | 0.0 | 0.0 | 0.3 |
| 242.8 | A | 0.2 | 0.0 | 0.1 | 1.1 | 0.4 | 0.1 |
| 249.2 | A | 0.6 | 0.0 | 0.5 | 0.8 | 0.4 | 0.3 |
| 267.6 | A | 0.4 | 0.6 | 0.5 | 0.1 | 0.9 | 0.0 |
| 270.6 | A | 0.1 | 1.4 | 0.2 | 0.4 | 0.1 | 0.1 |
| 274.8 | A | 2.1 | 2.7 | 0.2 | 0.4 | 0.0 | 0.3 |
| 297.5 | A | 2.4 | 1.6 | 2.8 | 0.1 | 0.1 | 0.0 |
| 303.1 | A | 3.0 | 2.0 | 2.5 | 0.1 | 0.3 | 0.2 |
| 304.0 | A | 0.1 | 0.3 | 5.3 | 0.0 | 3.8 | 0.4 |
| 305.6 | A | 16.3 | 19.2 | 15.5 | 0.8 | 1.3 | 3.9 |
| 310.2 | A | 0.0 | 0.3 | 9.6 | 0.0 | 0.0 | 0.0 |
| 313.6 | A | 36.0 | 8.3 | 16.2 | 1.0 | 0.1 | 0.5 |
| 315.9 | A | 4.8 | 22.7 | 7.1 | 0.0 | 0.3 | 0.7 |
| 324.8 | A | 0.5 | 0.0 | 0.8 | 0.0 | 0.0 | 0.0 |
| 326.9 | A | 0.2 | 0.2 | 0.2 | 0.1 | 0.1 | 0.0 |
| 329.7 | A | 16.9 | 5.7 | 22.8 | 0.2 | 3.8 | 1.0 |
| 330.5 | A | 0.2 | 0.0 | 0.6 | 0.0 | 0.0 | 0.1 |
| 335.8 | A | 0.5 | 0.9 | 0.3 | 0.1 | 0.2 | 0.0 |
| 336.3 | A | 1.5 | 0.2 | 0.2 | 0.0 | 0.1 | 0.0 |
| 349.2 | A | 0.0 | 0.0 | 0.0 | 0.0 | 0.0 | 0.0 |
| 351.2 | A | 4.1 | 3.2 | 5.2 | 0.0 | 0.0 | 0.4 |

The polar modes' values are for transverse waves, and a geometry that makes a longitudinal or an oblique wave would shift them.

The Raman tensors are static ones, which hold for a laser well below the crystal's electronic transitions. On its k-mesh, r²SCAN+rVV10 gives a gap of 3.32 eV and a smallest direct gap of 3.34 eV. The r²SCAN run for the field gives a gap of 3.36 eV on its own mesh. HSE06 gives 3.97 eV, on the mesh of its run in a field. The laser's 2.33 eV is 0.99 eV below the smallest calculated gap, where the approach to resonance can already strengthen some lines more than others.

These gaps are only a guide to where absorption starts, since semilocal functionals tend to make gaps too small, a k-mesh can miss the band edges, and excitons are left out. The modes' frequencies and symmetries don't depend on the laser, but the strengths are those of scattering far from resonance, and a spectrum measured with this laser may have different ones.

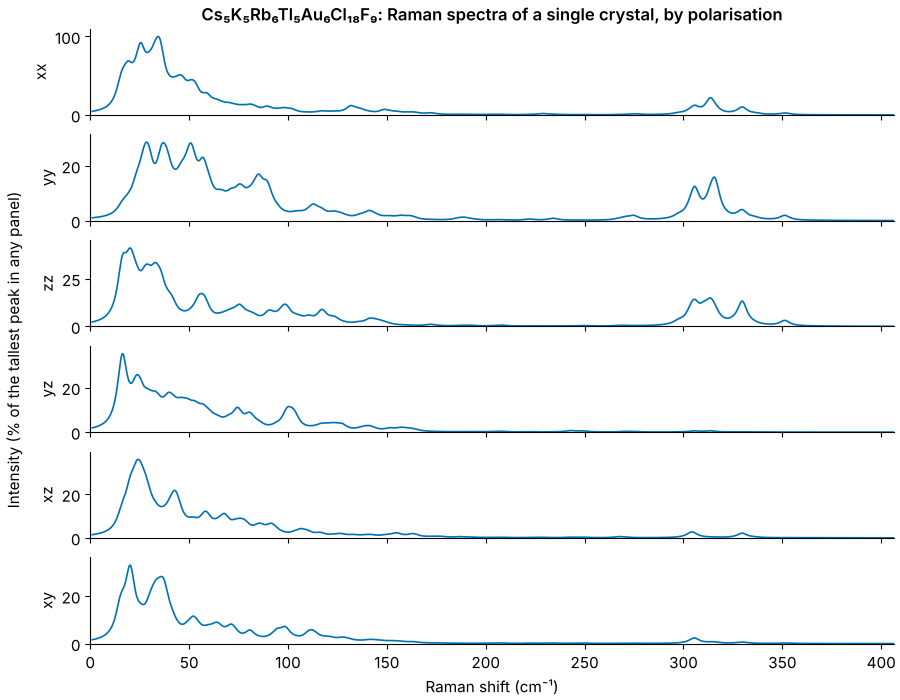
The Raman spectra of a single crystal of ordering F1-176 (P1) at 532 nm and 300 K, with resonance left out. Each panel's two letters are the Cartesian axes along which the incoming and the scattered light are polarised, and each has its own scale. Lines are drawn 6 cm⁻¹ wide.
